# Photoelasticity: Th4Sc2Pd2O13, polymorph F3

The nominal charges in Th4Sc2Pd2O13 are Th +4, Sc +3, Pd +2 and O -2.

The state of this polymorph that was run is F3-1.

The modes are from r²SCAN+rVV10, and the response to a field from r²SCAN, in our DFT code.

A strain changes the refractive indices. The photoelastic tensor p is the slope of the inverse of ε∞ against the strain.

The relaxed cell was strained in each of the six ways, in both senses, with the atoms held at their fractional places. The stress in GPa, positive in tension, and the forces in eV/Å are from r²SCAN+rVV10 on a mesh of 7×4×3 k-points. ε∞ is from r²SCAN on a mesh of 5×3×3. Shears are engineering strains, and tensors are listed as xx, yy, zz, yz, xz and xy. Our DFT code returned:

```
strain xx +1%
stress 3.8160 1.2481 1.3006 0.0000 -0.0800 0.0000
ε∞ 5.843524 4.905216 5.132410 0.000000 0.023600 0.000000
O1 -0.02957 0.02669 0.04175
O2 0.02957 0.02668 -0.04175
O3 0.00000 0.13686 0.00000
O4 -0.00587 0.00041 -0.00729
O5 0.00587 0.00040 0.00729
O6 0.10374 -0.05271 0.06591
O7 0.01458 0.00829 -0.00329
O8 -0.01731 -0.03440 -0.00875
O9 -0.10373 -0.05271 -0.06591
O10 0.01468 -0.00502 0.03315
O11 0.01731 -0.03440 0.00875
O12 -0.01468 -0.00504 -0.03315
O13 -0.01458 0.00828 0.00329
Sc1 -0.00577 -0.00624 0.03872
Sc2 0.00577 -0.00624 -0.03872
Pd1 0.03337 -0.01158 0.00872
Pd2 -0.03337 -0.01158 -0.00872
Th1 0.01862 -0.00858 0.02143
Th2 -0.03638 0.01474 -0.00440
Th3 0.03639 0.01474 0.00440
Th4 -0.01862 -0.00858 -0.02144

strain xx -1%
stress -3.9859 -1.3404 -1.3961 0.0000 0.0467 0.0000
ε∞ 5.752564 4.926843 5.145602 0.000000 0.043370 0.000000
O1 0.03281 -0.02834 -0.04284
O2 -0.03281 -0.02834 0.04283
O3 0.00000 -0.15251 0.00000
O4 0.00387 -0.00030 0.00527
O5 -0.00387 -0.00031 -0.00527
O6 -0.11420 0.06069 -0.07536
O7 -0.01822 -0.00802 -0.00099
O8 0.01925 0.03705 0.00878
O9 0.11420 0.06069 0.07536
O10 -0.01738 0.00495 -0.03737
O11 -0.01926 0.03705 -0.00878
O12 0.01738 0.00494 0.03737
O13 0.01822 -0.00803 0.00099
Sc1 -0.00256 0.00315 -0.04233
Sc2 0.00256 0.00315 0.04233
Pd1 -0.03708 0.01415 -0.01065
Pd2 0.03709 0.01414 0.01066
Th1 -0.02035 0.00871 -0.02367
Th2 0.03836 -0.01576 0.00599
Th3 -0.03836 -0.01576 -0.00599
Th4 0.02035 0.00871 0.02367

strain yy +1%
stress 1.2457 2.9306 1.4828 0.0000 0.0915 0.0000
ε∞ 5.775363 4.900266 5.153127 0.000000 0.036742 0.000000
O1 -0.02913 0.05375 0.02469
O2 0.02912 0.05374 -0.02469
O3 0.00000 0.07857 0.00000
O4 -0.05106 -0.00365 -0.00040
O5 0.05106 -0.00365 0.00040
O6 -0.00663 0.02931 -0.01583
O7 -0.04178 0.01800 0.01558
O8 0.03522 -0.02090 -0.02444
O9 0.00662 0.02931 0.01583
O10 -0.04170 -0.02003 -0.00142
O11 -0.03521 -0.02090 0.02444
O12 0.04170 -0.02003 0.00142
O13 0.04178 0.01799 -0.01557
Sc1 -0.05483 -0.07619 0.04000
Sc2 0.05483 -0.07620 -0.04000
Pd1 0.00041 -0.02151 0.00091
Pd2 -0.00040 -0.02151 -0.00091
Th1 0.02811 -0.01100 0.04049
Th2 -0.01342 0.01296 0.00309
Th3 0.01341 0.01296 -0.00309
Th4 -0.02810 -0.01100 -0.04049

strain yy -1%
stress -1.3439 -3.1624 -1.5248 0.0000 -0.0793 0.0000
ε∞ 5.817526 4.930275 5.123029 0.000000 0.030083 0.000000
O1 0.02849 -0.05435 -0.02503
O2 -0.02849 -0.05436 0.02503
O3 0.00000 -0.08124 0.00000
O4 0.06023 0.00378 -0.00157
O5 -0.06023 0.00378 0.00157
O6 0.01365 -0.03153 0.01411
O7 0.05127 -0.01834 -0.01850
O8 -0.04487 0.02112 0.02457
O9 -0.01365 -0.03153 -0.01411
O10 0.05114 0.02041 0.00024
O11 0.04487 0.02113 -0.02457
O12 -0.05114 0.02040 -0.00024
O13 -0.05127 -0.01835 0.01850
Sc1 0.06109 0.07858 -0.04145
Sc2 -0.06109 0.07860 0.04145
Pd1 0.00029 0.02290 0.00019
Pd2 -0.00028 0.02289 -0.00019
Th1 -0.02904 0.01202 -0.04296
Th2 0.01303 -0.01396 -0.00142
Th3 -0.01303 -0.01396 0.00142
Th4 0.02904 0.01203 0.04296

strain zz +1%
stress 1.3007 1.4747 2.7869 0.0000 -0.0184 0.0000
ε∞ 5.794849 4.927893 5.119793 0.000000 0.037346 0.000000
O1 -0.03691 0.06392 0.04816
O2 0.03691 0.06391 -0.04816
O3 0.00000 0.03969 0.00000
O4 -0.00620 -0.00240 -0.01914
O5 0.00620 -0.00241 0.01914
O6 0.04304 -0.01805 -0.08127
O7 0.00469 -0.00758 -0.01616
O8 -0.05964 -0.03540 -0.01663
O9 -0.04303 -0.01804 0.08127
O10 0.04036 -0.00206 0.00144
O11 0.05963 -0.03540 0.01663
O12 -0.04036 -0.00208 -0.00144
O13 -0.00469 -0.00760 0.01616
Sc1 -0.03671 -0.01679 0.04356
Sc2 0.03672 -0.01679 -0.04355
Pd1 -0.00277 -0.01006 0.00705
Pd2 0.00277 -0.01006 -0.00705
Th1 -0.01263 0.02287 -0.00872
Th2 -0.02105 -0.01426 0.01109
Th3 0.02105 -0.01426 -0.01109
Th4 0.01263 0.02287 0.00872

strain zz -1%
stress -1.3963 -1.5335 -3.0084 0.0000 0.0342 0.0000
ε∞ 5.798181 4.901989 5.156698 0.000000 0.029368 0.000000
O1 0.03740 -0.06480 -0.05311
O2 -0.03740 -0.06480 0.05311
O3 0.00000 -0.03992 0.00000
O4 0.00116 0.00261 0.02723
O5 -0.00116 0.00260 -0.02724
O6 -0.05038 0.02056 0.08895
O7 -0.00761 0.00853 0.02384
O8 0.06608 0.03804 0.01567
O9 0.05039 0.02057 -0.08895
O10 -0.04650 0.00231 0.00635
O11 -0.06609 0.03805 -0.01567
O12 0.04650 0.00230 -0.00635
O13 0.00761 0.00852 -0.02384
Sc1 0.04027 0.01287 -0.05451
Sc2 -0.04027 0.01288 0.05451
Pd1 0.00311 0.00939 -0.01112
Pd2 -0.00311 0.00939 0.01112
Th1 0.01354 -0.02553 0.00400
Th2 0.02221 0.01598 -0.00863
Th3 -0.02221 0.01598 0.00862
Th4 -0.01354 -0.02553 -0.00400

strain yz +2%
stress -0.0155 -0.0106 -0.0356 2.4001 0.0105 0.2132
ε∞ 5.800140 4.916718 5.140106 0.037584 0.034570 0.017013
O1 -0.04961 0.07763 0.13256
O2 -0.05471 -0.08169 0.13461
O3 0.14302 -0.00166 0.09143
O4 0.00146 0.02619 0.01879
O5 0.00108 -0.02555 0.01883
O6 -0.07597 -0.02715 -0.05271
O7 -0.00781 0.00351 -0.01747
O8 0.07179 -0.00570 -0.07417
O9 -0.07284 0.03119 -0.05004
O10 0.00174 -0.01184 -0.00224
O11 0.06564 0.00734 -0.07015
O12 0.00302 0.01168 -0.00140
O13 -0.00967 -0.00284 -0.01750
Sc1 0.02719 0.02142 -0.00902
Sc2 0.02585 -0.02378 -0.01563
Pd1 -0.01352 0.01016 -0.01673
Pd2 -0.01474 -0.00747 -0.01781
Th1 0.00737 0.06827 0.01891
Th2 -0.02743 -0.02878 -0.04625
Th3 -0.02428 0.02834 -0.04611
Th4 0.00242 -0.06928 0.02209

strain yz -2%
stress -0.0155 -0.0106 -0.0356 -2.4001 0.0105 -0.2132
ε∞ 5.800424 4.917007 5.140266 -0.037580 0.034195 -0.011178
O1 0.05472 -0.08168 -0.13461
O2 0.04960 0.07762 -0.13256
O3 -0.14302 -0.00166 -0.09143
O4 -0.00109 -0.02554 -0.01884
O5 -0.00146 0.02618 -0.01878
O6 0.07285 0.03118 0.05005
O7 0.00967 -0.00282 0.01750
O8 -0.06565 0.00733 0.07014
O9 0.07598 -0.02713 0.05271
O10 -0.00301 0.01170 0.00140
O11 -0.07179 -0.00570 0.07417
O12 -0.00174 -0.01186 0.00224
O13 0.00781 0.00350 0.01747
Sc1 -0.02585 -0.02378 0.01564
Sc2 -0.02718 0.02143 0.00902
Pd1 0.01474 -0.00747 0.01781
Pd2 0.01352 0.01017 0.01672
Th1 -0.00242 -0.06928 -0.02209
Th2 0.02428 0.02834 0.04611
Th3 0.02743 -0.02878 0.04625
Th4 -0.00737 0.06827 -0.01891

strain xz +2%
stress -0.2434 0.1272 -0.1569 0.0000 2.1249 0.0000
ε∞ 5.750161 4.927305 5.143278 0.000000 0.010613 0.000000
O1 0.10832 -0.06608 -0.07468
O2 -0.10833 -0.06609 0.07468
O3 0.00000 0.12605 0.00000
O4 -0.01427 -0.00137 -0.01518
O5 0.01427 -0.00138 0.01518
O6 0.18143 -0.09640 0.12085
O7 0.03859 -0.00874 0.04793
O8 0.04055 0.08200 -0.16779
O9 -0.18143 -0.09640 -0.12085
O10 0.05273 -0.00783 0.07062
O11 -0.04055 0.08200 0.16779
O12 -0.05273 -0.00785 -0.07062
O13 -0.03859 -0.00876 -0.04792
Sc1 0.13609 0.04313 -0.05655
Sc2 -0.13609 0.04313 0.05656
Pd1 0.06326 0.01279 0.03575
Pd2 -0.06326 0.01279 -0.03575
Th1 0.06880 -0.00472 -0.04156
Th2 0.01023 -0.01578 0.00209
Th3 -0.01023 -0.01578 -0.00209
Th4 -0.06881 -0.00472 0.04156

strain xz -2%
stress 0.0083 -0.2148 -0.0525 0.0000 -2.1253 0.0000
ε∞ 5.846969 4.902408 5.132942 0.000000 0.056577 0.000000
O1 -0.09769 0.05977 0.06315
O2 0.09768 0.05976 -0.06315
O3 0.00000 -0.13601 0.00001
O4 0.01027 0.00154 0.01556
O5 -0.01027 0.00153 -0.01556
O6 -0.19597 0.10523 -0.11965
O7 -0.04922 0.00976 -0.05024
O8 -0.01976 -0.07111 0.16207
O9 0.19597 0.10524 0.11965
O10 -0.06441 0.00805 -0.07564
O11 0.01976 -0.07110 -0.16207
O12 0.06441 0.00804 0.07564
O13 0.04922 0.00975 0.05024
Sc1 -0.13559 -0.04756 0.05050
Sc2 0.13560 -0.04755 -0.05050
Pd1 -0.06946 -0.01495 -0.04331
Pd2 0.06946 -0.01495 0.04330
Th1 -0.06995 0.00266 0.03963
Th2 -0.00691 0.01463 -0.00450
Th3 0.00691 0.01463 0.00450
Th4 0.06995 0.00266 -0.03964

strain xy +2%
stress -0.1141 -0.0998 -0.0475 0.2121 -0.0027 1.9578
ε∞ 5.796944 4.915109 5.137039 0.015279 0.033627 -0.019992
O1 0.11229 -0.07359 -0.10193
O2 0.11137 0.06636 -0.09593
O3 0.32186 -0.00938 0.16739
O4 0.00375 -0.10448 0.00084
O5 -0.00720 0.10472 0.00158
O6 -0.10782 0.03613 -0.09003
O7 0.01997 -0.08193 -0.00871
O8 -0.07783 0.04006 0.05664
O9 -0.10023 -0.03378 -0.08268
O10 -0.00557 -0.10372 0.03030
O11 -0.07010 -0.03764 0.05938
O12 -0.01716 0.10604 0.03444
O13 0.00743 0.07820 -0.00588
Sc1 -0.04251 -0.06455 0.03904
Sc2 -0.04172 0.07010 0.04453
Pd1 -0.07339 -0.00436 0.01400
Pd2 -0.07358 0.01081 0.01218
Th1 -0.01815 0.02177 0.00502
Th2 0.03892 -0.02857 -0.04541
Th3 0.03482 0.02526 -0.04934
Th4 -0.01516 -0.01744 0.01458

strain xy -2%
stress -0.1141 -0.0998 -0.0475 -0.2121 -0.0027 -1.9578
ε∞ 5.797073 4.915090 5.137016 -0.014930 0.033692 0.025413
O1 -0.11137 0.06637 0.09593
O2 -0.11230 -0.07360 0.10193
O3 -0.32186 -0.00938 -0.16738
O4 0.00720 0.10473 -0.00158
O5 -0.00374 -0.10449 -0.00084
O6 0.10024 -0.03379 0.08268
O7 -0.00743 0.07821 0.00587
O8 0.07010 -0.03764 -0.05938
O9 0.10783 0.03614 0.09002
O10 0.01716 0.10605 -0.03444
O11 0.07783 0.04006 -0.05665
O12 0.00557 -0.10373 -0.03029
O13 -0.01997 -0.08195 0.00871
Sc1 0.04173 0.07009 -0.04453
Sc2 0.04251 -0.06455 -0.03904
Pd1 0.07357 0.01081 -0.01218
Pd2 0.07338 -0.00436 -0.01400
Th1 0.01516 -0.01743 -0.01458
Th2 -0.03482 0.02525 0.04934
Th3 -0.03891 -0.02857 0.04541
Th4 0.01814 0.02177 -0.00502
```

For the strain xx, ε∞ xx has the slope (5.843524 − 5.752564)/0.02 = 4.5480. The slope of the inverse is −ε∞⁻¹ (slope) ε∞⁻¹. Here and for the indices, ε∞ is the unstrained one of the permittivity's run, from a mesh of 5×3×3, whose xx, yy, zz, yz, xz and xy are 5.8067, 4.9265, 5.1414, 0.0000, 0.0318, 0.0000. With the light's pairs xx, yy, zz, yz, xz and xy as rows and the strains as columns, and averaged over the symmetry, p with the atoms held is:

```
-0.135   0.063   0.005   0.000   0.071   0.000
 0.045   0.062  -0.053   0.000  -0.026   0.000
 0.025  -0.057   0.070   0.000  -0.010   0.000
 0.000   0.000   0.000  -0.074   0.000  -0.030
 0.034  -0.011  -0.014   0.000   0.038   0.000
 0.000   0.000   0.000  -0.024   0.000   0.040
```

The strain's forces shift the atoms by the inverse of the force constants times those forces, and the Raman tensors turn the shifts into a further change of ε∞, 4π/V times their product. That adds:

```
 0.038   0.043   0.081   0.000  -0.049   0.000
 0.047   0.033   0.073   0.000   0.011   0.000
 0.023   0.048   0.005   0.000  -0.004   0.000
 0.000   0.000   0.000   0.027   0.000  -0.003
-0.006   0.011  -0.001   0.000   0.003   0.000
 0.000   0.000   0.000  -0.011   0.000  -0.003
```

So the whole tensor is:

```
-0.097   0.106   0.086   0.000   0.022   0.000
 0.092   0.095   0.020   0.000  -0.015   0.000
 0.047  -0.009   0.075   0.000  -0.015   0.000
 0.000   0.000   0.000  -0.047   0.000  -0.033
 0.028   0.000  -0.015   0.000   0.041   0.000
 0.000   0.000   0.000  -0.035   0.000   0.037
```

The strain xx was repeated from a mesh of 7×4×3, which returned these values of ε∞ for its two senses:

```
5.849932 4.915272 5.133263 0.000000 0.022760 0.000000
5.758899 4.936822 5.146444 0.000000 0.042549 0.000000
```

Its largest entry is p₁₂ = 0.106. The entries with the atoms held miss the crystal's symmetry by up to 0.0003, the tests of the frequencies move the ions' part by up to 0.0001, and the Raman tensors' error by up to 0.0027. That repeat moves its column by up to 0.0002. In quadrature, and rounded up, that is ±0.003. The cutoff and the size of the strains weren't tested.

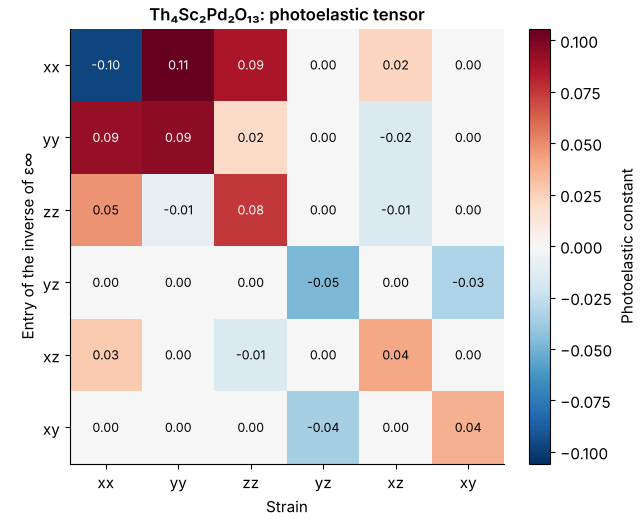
The photoelastic constants of polymorph F3 of Th4Sc2Pd2O13, with the atoms free: the change of each entry of the inverse of ε∞ for each strain.

The same stresses and forces give the elastic constants in GPa, with the atoms free:

```
359.0  112.9  119.6    0.0  -19.5    0.0
112.9  253.5  119.7    0.0   19.2    0.0
119.6  119.7  232.8    0.0    5.9    0.0
  0.0    0.0    0.0   92.2    0.0   16.9
-19.5   19.2    5.9    0.0   66.0    0.0
  0.0    0.0    0.0   16.9    0.0   62.2
```

Their inverse gives the strains for a pressure of 1 GPa as -0.1205, -0.2252, -0.2531, 0.0000, 0.0522, 0.0000%. Through p, ε∞ then changes by 0.01104, 0.00928 and 0.00621 along x, y and z, and over 2n that is 0.00229, 0.00209 and 0.00137 in the index for each GPa.

Sound bends light in proportion to n⁶p²/ρv³. The density ρ is 8555 kg/m³, and the speed v of a compression along each axis, taken as √(C/ρ) with that axis's own constant, is 6478, 5444 and 5217 m/s. With the light's polarisation as rows and the sound's direction as columns, the figures in 10⁻¹⁵ s³/kg are:

```
0.79  1.58  1.19
0.43  0.78  0.04
0.13  0.01  0.63
```

That leaves out the coupling to shear waves along an axis of low symmetry.

The error bars are numerical, and rounded up. They leave out the functional's own error, which is usually the larger, and all effects of temperature.

These are this log's own runs. The modes and the unstrained crystal's tensors are from those of the earlier logs, whose wall times name their builds.

```
Our DFT code, r²SCAN+rVV10, the stress and forces of a strained cell: 21 atoms (C2 at rest), 7×4×3 k-points, 500 eV, 10 s (median of 12 runs) on one NVIDIA H100 GPU
Our DFT code, r²SCAN, ε∞ of a strained cell: 21 atoms (C2 at rest), 5×3×3 k-points, 500 eV, 34 s (median of 12 runs) on one NVIDIA H100 GPU
Our DFT code, r²SCAN, ε∞ of a strained cell, from a finer mesh: 21 atoms (C2 at rest), 7×4×3 k-points, 500 eV, 56 s (median of 2 runs) on one NVIDIA H100 GPU
```
